# Absorption with the atoms in motion: Al2ZnW3O13, polymorph F2

The nominal charges in Al2ZnW3O13 are Al +3, Zn +2, W +6 and O -2.

## Absorption with the atoms in motion, of Al2ZnW3O13 in polymorph F2

Structure: F2-1 (P1), 38 atoms; these results are for that ordering alone

Displacing a supercell's atoms lets light drive transitions that the static crystal forbids, by momentum or by symmetry, and it shifts and smears the allowed ones. So the independent-particle spectrum of the main supercell of 114 atoms, from the calculation of the gap against temperature, is compared at rest and as displaced for 300 K. Each is VASP's, in r²SCAN+rVV10 at the held density, on a 3×3×2 mesh of 9 distinct wave vectors, with Gaussians of 0.1 eV. It is used up to 7.45 eV, within which the empty bands cover every transition. The density comes from one wave vector and the mesh need not have the crystal's symmetry, so directions that should be alike can differ a little.

### At rest

The least gap on the mesh is 3.4517 eV. VASP printed these diagonal components:

```
  frequency dependent IMAGINARY DIELECTRIC FUNCTION (independent particle, no local field effects) density-density
     E(ev)      X         Y         Z
    2.500000    0.000000    0.000000    0.000000
    2.600000    0.000000    0.000000    0.000000
    2.700000    0.000000    0.000000    0.000000
    2.800000    0.000000    0.000000    0.000000
    2.900000    0.000000    0.000000    0.000000
    3.000000    0.000000    0.000000    0.000000
    3.100000    0.000000    0.000000    0.000000
    3.200000    0.000018    0.000011    0.000020
    3.300000    0.002067    0.001506    0.002277
    3.400000    0.039563    0.032662    0.043726
    3.500000    0.233150    0.185048    0.227974
    3.600000    0.810913    0.597312    0.703173
    3.700000    1.257053    0.972289    1.188295
    3.800000    1.311559    1.121094    1.675411
    3.900000    1.392850    1.461644    2.183233
    4.000000    1.943965    2.084801    3.004469
    4.100000    2.613638    2.674177    3.901542
    4.200000    2.923291    3.089801    4.309824
    4.300000    3.221355    3.403689    4.387822
    4.400000    3.799388    3.722223    4.624422
    4.500000    4.447871    4.050277    5.271570
    4.600000    5.080255    4.294986    5.775143
    4.700000    5.325633    4.549074    6.207089
    4.800000    5.929647    5.021701    6.777900
    4.900000    6.403645    5.329104    6.991916
    5.000000    6.519446    5.641657    7.486084
    5.100000    6.326708    5.880843    8.195003
    5.200000    6.231265    6.163202    8.642581
    5.300000    6.212200    6.378933    8.691844
    5.400000    6.429854    6.239531    8.349676
    5.500000    6.276905    5.942768    7.834467
    5.600000    5.886984    5.760719    7.539964
    5.700000    5.573357    5.816277    6.959539
    5.800000    5.502211    5.497307    6.397737
    5.900000    5.374248    5.084300    5.715576
    6.000000    4.984007    4.773196    4.870983
    6.100000    4.669635    4.426809    4.415969
    6.200000    4.571196    4.130368    4.147658
    6.300000    4.225882    3.764581    3.929757
    6.400000    3.832626    3.443592    3.605518
    6.500000    3.617625    3.295577    3.267726
    6.600000    3.415719    3.131816    3.187549
    6.700000    3.220261    2.950709    3.100739
    6.800000    2.956874    2.939676    2.974931
    6.900000    2.671766    2.921942    2.873347
    7.000000    2.421716    2.941335    2.615555
    7.100000    2.400964    2.909780    2.509593
    7.200000    2.475784    2.881191    2.468398
    7.300000    2.418198    2.670505    2.385911
    7.400000    2.306703    2.554390    2.359536
```

### At 300 K, pattern 1, forward

The least gap on the mesh is 2.9988 eV. VASP printed these diagonal components:

```
  frequency dependent IMAGINARY DIELECTRIC FUNCTION (independent particle, no local field effects) density-density
     E(ev)      X         Y         Z
    2.500000    0.000000    0.000000    0.000000
    2.600000    0.000000    0.000000    0.000000
    2.700000    0.000000    0.000000    0.000001
    2.800000    0.000054    0.000106    0.000141
    2.900000    0.002303    0.003930    0.004666
    3.000000    0.018685    0.029807    0.032991
    3.100000    0.056653    0.088314    0.102259
    3.200000    0.155327    0.196338    0.205676
    3.300000    0.376526    0.364557    0.365085
    3.400000    0.694847    0.704341    0.731592
    3.500000    0.941874    0.933291    1.253873
    3.600000    1.133631    1.140242    1.917146
    3.700000    1.333984    1.503189    2.352512
    3.800000    1.552737    1.671114    2.377356
    3.900000    1.944598    1.927843    2.578243
    4.000000    2.414496    2.269531    2.876937
    4.100000    2.871175    2.504502    3.369571
    4.200000    3.094335    2.946936    3.969885
    4.300000    3.276718    3.392131    4.139989
    4.400000    3.677405    3.570371    4.364256
    4.500000    4.314656    3.755298    4.879616
    4.600000    4.774414    4.055405    5.403570
    4.700000    5.130144    4.380810    5.845878
    4.800000    5.348584    4.772500    6.276189
    4.900000    5.407235    5.098404    6.723625
    5.000000    5.621128    5.308888    7.014900
    5.100000    5.772227    5.325242    7.340754
    5.200000    5.828487    5.400508    7.546558
    5.300000    5.895199    5.518255    7.381076
    5.400000    5.887685    5.474025    7.096989
    5.500000    5.750206    5.346875    6.777169
    5.600000    5.507506    5.278149    6.372555
    5.700000    5.163162    5.301052    6.095665
    5.800000    4.964733    5.276080    5.867688
    5.900000    4.801187    4.977898    5.509607
    6.000000    4.547590    4.639029    5.087136
    6.100000    4.319710    4.332043    4.667363
    6.200000    4.150853    4.080319    4.493717
    6.300000    4.078191    3.852401    4.330744
    6.400000    3.970575    3.547635    4.052658
    6.500000    3.713491    3.408104    3.813409
    6.600000    3.467011    3.247241    3.605114
    6.700000    3.307437    3.052782    3.408930
    6.800000    3.141188    2.928367    3.195667
    6.900000    2.967549    2.961914    3.068631
    7.000000    2.813017    2.958415    3.046452
    7.100000    2.719853    2.924552    2.949709
    7.200000    2.649031    2.853811    2.770825
    7.300000    2.650368    2.803653    2.618194
    7.400000    2.638455    2.755556    2.544244
```

### At 300 K, pattern 1, reversed

The least gap on the mesh is 2.8839 eV. VASP printed these diagonal components:

```
  frequency dependent IMAGINARY DIELECTRIC FUNCTION (independent particle, no local field effects) density-density
     E(ev)      X         Y         Z
    2.500000    0.000000    0.000000    0.000000
    2.600000    0.000004    0.000007    0.000004
    2.700000    0.000466    0.000897    0.000508
    2.800000    0.008773    0.017338    0.008761
    2.900000    0.037502    0.076279    0.023932
    3.000000    0.091748    0.169423    0.021961
    3.100000    0.129718    0.147436    0.035596
    3.200000    0.178226    0.099055    0.125669
    3.300000    0.298187    0.189109    0.309134
    3.400000    0.515674    0.411417    0.610232
    3.500000    0.861110    0.748341    1.187563
    3.600000    1.211255    1.048377    1.686825
    3.700000    1.542665    1.443252    2.102142
    3.800000    1.852609    1.860042    2.588812
    3.900000    2.165232    2.259063    3.002083
    4.000000    2.631852    2.581029    3.423533
    4.100000    3.022578    2.766064    3.883766
    4.200000    3.592225    2.967978    4.535752
    4.300000    4.330228    3.441781    5.432175
    4.400000    4.796656    4.016432    6.306175
    4.500000    5.069640    4.533909    6.911754
    4.600000    5.459911    5.100625    7.105689
    4.700000    5.718060    5.472732    7.178547
    4.800000    5.870804    5.710838    7.467873
    4.900000    5.990894    5.932419    7.657270
    5.000000    6.042572    6.004407    7.809811
    5.100000    6.187137    6.023729    8.047848
    5.200000    6.347919    5.964561    8.033908
    5.300000    6.249927    5.950332    7.649433
    5.400000    6.140050    5.917865    7.097420
    5.500000    6.068773    5.901716    6.720197
    5.600000    5.839075    5.977268    6.182347
    5.700000    5.609067    5.762734    5.543417
    5.800000    5.433458    5.458356    5.023960
    5.900000    5.189849    5.009526    4.526356
    6.000000    4.792403    4.626626    4.137498
    6.100000    4.409908    4.394239    3.821974
    6.200000    4.079011    4.129797    3.550751
    6.300000    3.769836    3.804253    3.342375
    6.400000    3.505703    3.579708    3.163361
    6.500000    3.311613    3.424843    3.023528
    6.600000    3.125666    3.275055    2.909415
    6.700000    2.988595    3.138230    2.803073
    6.800000    2.878062    3.018829    2.664726
    6.900000    2.812253    2.988977    2.525944
    7.000000    2.757971    2.977752    2.470801
    7.100000    2.625655    2.891757    2.467241
    7.200000    2.547532    2.806075    2.491054
    7.300000    2.513171    2.792947    2.510618
    7.400000    2.501982    2.802488    2.466794
```

### At 300 K, pattern 2, forward

The least gap on the mesh is 2.7925 eV. VASP printed these diagonal components:

```
  frequency dependent IMAGINARY DIELECTRIC FUNCTION (independent particle, no local field effects) density-density
     E(ev)      X         Y         Z
    2.500000    0.000000    0.000004    0.000002
    2.600000    0.000105    0.000674    0.000287
    2.700000    0.004589    0.015774    0.007894
    2.800000    0.044594    0.070025    0.052339
    2.900000    0.104917    0.162530    0.134658
    3.000000    0.104734    0.225499    0.136877
    3.100000    0.178497    0.229437    0.184137
    3.200000    0.361212    0.378133    0.388338
    3.300000    0.491161    0.560908    0.607532
    3.400000    0.590794    0.755904    0.756912
    3.500000    0.804556    1.071097    1.104019
    3.600000    1.129364    1.287845    1.534635
    3.700000    1.466411    1.513694    1.890979
    3.800000    1.734624    1.892656    2.330703
    3.900000    2.132845    2.365157    2.776807
    4.000000    2.566705    2.649849    3.286915
    4.100000    3.051845    2.927743    3.746092
    4.200000    3.499834    3.354311    4.094951
    4.300000    3.800052    3.816221    4.505552
    4.400000    4.195214    4.294065    5.119212
    4.500000    4.671301    4.596136    5.583182
    4.600000    4.969628    4.684794    5.810051
    4.700000    5.248706    4.931101    6.045682
    4.800000    5.430503    5.143604    6.535814
    4.900000    5.512638    5.500230    7.074484
    5.000000    5.711869    5.650224    7.245984
    5.100000    5.857659    5.694000    7.253101
    5.200000    5.891585    5.743189    7.281046
    5.300000    5.763683    5.832932    7.293875
    5.400000    5.583370    5.570474    7.208955
    5.500000    5.442031    5.133191    6.926786
    5.600000    5.263682    4.930514    6.432578
    5.700000    5.150123    4.944426    6.020452
    5.800000    5.015818    4.781106    5.727414
    5.900000    4.836045    4.550953    5.449263
    6.000000    4.562456    4.317560    5.029812
    6.100000    4.305380    4.075331    4.563668
    6.200000    4.088329    3.913453    4.231803
    6.300000    3.892936    3.853155    4.033035
    6.400000    3.679258    3.781098    3.864051
    6.500000    3.476183    3.533096    3.636253
    6.600000    3.316958    3.343416    3.446281
    6.700000    3.151991    3.262797    3.323807
    6.800000    3.006613    3.253267    3.169222
    6.900000    2.915351    3.258091    2.999501
    7.000000    2.741289    3.209175    2.876368
    7.100000    2.583862    3.047373    2.759728
    7.200000    2.520387    2.836637    2.631056
    7.300000    2.486842    2.764756    2.536555
    7.400000    2.526213    2.821486    2.495273
```

### At 300 K, pattern 2, reversed

The least gap on the mesh is 2.9660 eV. VASP printed these diagonal components:

```
  frequency dependent IMAGINARY DIELECTRIC FUNCTION (independent particle, no local field effects) density-density
     E(ev)      X         Y         Z
    2.500000    0.000000    0.000000    0.000000
    2.600000    0.000000    0.000000    0.000000
    2.700000    0.000001    0.000002    0.000002
    2.800000    0.000129    0.000264    0.000209
    2.900000    0.002902    0.004579    0.003894
    3.000000    0.016736    0.016117    0.016072
    3.100000    0.038768    0.025049    0.029918
    3.200000    0.087414    0.065437    0.065217
    3.300000    0.191566    0.231829    0.261919
    3.400000    0.372315    0.539464    0.767527
    3.500000    0.727525    0.766117    1.042695
    3.600000    1.076760    0.951486    1.248064
    3.700000    1.266744    1.213320    1.640909
    3.800000    1.566518    1.548145    2.242898
    3.900000    1.919108    1.829433    2.969421
    4.000000    2.438856    2.059759    3.573073
    4.100000    2.730353    2.381205    4.009361
    4.200000    2.974445    2.695341    4.404825
    4.300000    3.694248    3.211700    4.959833
    4.400000    4.290374    3.705794    5.204208
    4.500000    4.551634    4.122000    5.557107
    4.600000    4.903971    4.447938    5.973292
    4.700000    5.482535    4.595964    6.575412
    4.800000    5.922496    4.848781    7.238243
    4.900000    5.956813    4.996145    7.497538
    5.000000    6.133607    5.228123    7.841444
    5.100000    6.350249    5.469314    8.092147
    5.200000    6.473911    5.725658    8.120203
    5.300000    6.617600    5.979641    7.931989
    5.400000    6.598705    5.992772    7.362478
    5.500000    6.450917    5.819063    6.641437
    5.600000    6.034013    5.546367    6.092030
    5.700000    5.567638    5.207479    5.707677
    5.800000    5.361231    5.024981    5.412275
    5.900000    5.149695    4.874881    5.042361
    6.000000    4.920430    4.571724    4.497779
    6.100000    4.649108    4.279993    4.107770
    6.200000    4.344824    4.076872    3.766428
    6.300000    4.131126    3.905732    3.474039
    6.400000    3.898567    3.744414    3.254390
    6.500000    3.681449    3.530382    3.153428
    6.600000    3.500443    3.306391    3.136355
    6.700000    3.312701    3.092109    3.004350
    6.800000    3.102148    3.057071    2.858236
    6.900000    2.907681    3.093009    2.785845
    7.000000    2.827400    3.057194    2.709497
    7.100000    2.767099    3.001599    2.613522
    7.200000    2.679244    2.989383    2.495305
    7.300000    2.634724    2.910256    2.407744
    7.400000    2.635403    2.809037    2.422726
```

### The onset and the weight

VASP's data file has the same curves more finely. Averaged over the three directions, over steps of 0.02 eV, and over each pair of arrangements, they are:

```
E (eV), at rest, pattern 1, pattern 2
2.58 0.0000 0.0000 0.0001
2.60 0.0000 0.0000 0.0002
2.62 0.0000 0.0000 0.0004
2.64 0.0000 0.0000 0.0008
2.66 0.0000 0.0001 0.0016
2.68 0.0000 0.0001 0.0028
2.70 0.0000 0.0003 0.0048
2.72 0.0000 0.0007 0.0075
2.74 0.0000 0.0013 0.0111
2.76 0.0000 0.0023 0.0158
2.78 0.0000 0.0038 0.0214
2.80 0.0000 0.0059 0.0280
2.82 0.0000 0.0086 0.0354
2.84 0.0000 0.0119 0.0436
2.86 0.0000 0.0157 0.0522
2.88 0.0000 0.0200 0.0608
2.90 0.0000 0.0248 0.0688
2.92 0.0000 0.0304 0.0756
2.94 0.0000 0.0370 0.0806
2.96 0.0000 0.0444 0.0837
2.98 0.0000 0.0525 0.0853
3.00 0.0000 0.0607 0.0860
3.02 0.0000 0.0685 0.0871
3.04 0.0000 0.0754 0.0897
3.06 0.0000 0.0815 0.0947
3.08 0.0000 0.0872 0.1029
3.10 0.0000 0.0934 0.1145
3.12 0.0000 0.1012 0.1299
3.14 0.0000 0.1114 0.1488
3.16 0.0000 0.1245 0.1712
3.18 0.0000 0.1407 0.1965
3.20 0.0000 0.1603 0.2244
3.22 0.0001 0.1832 0.2543
3.24 0.0002 0.2099 0.2858
3.26 0.0004 0.2408 0.3188
3.28 0.0009 0.2765 0.3537
3.30 0.0020 0.3175 0.3910
3.32 0.0042 0.3643 0.4315
3.34 0.0080 0.4172 0.4758
3.36 0.0145 0.4764 0.5240
3.38 0.0245 0.5414 0.5758
3.40 0.0390 0.6116 0.6306
3.42 0.0589 0.6855 0.6873
3.44 0.0851 0.7615 0.7451
3.46 0.1188 0.8380 0.8032
3.48 0.1617 0.9135 0.8613
3.50 0.2163 0.9876 0.9193
3.52 0.2853 1.0604 0.9772
3.54 0.3706 1.1327 1.0349
3.56 0.4718 1.2057 1.0921
3.58 0.5850 1.2802 1.1487
3.60 0.7036 1.3563 1.2047
3.62 0.8188 1.4332 1.2604
3.64 0.9227 1.5091 1.3166
3.66 1.0105 1.5821 1.3743
3.68 1.0814 1.6502 1.4348
3.70 1.1387 1.7126 1.4990
3.72 1.1873 1.7698 1.5676
3.74 1.2324 1.8235 1.6410
3.76 1.2770 1.8756 1.7190
3.78 1.3226 1.9286 1.8009
3.80 1.3695 1.9840 1.8861
3.82 1.4180 2.0428 1.9735
3.84 1.4700 2.1052 2.0625
3.86 1.5286 2.1713 2.1524
3.88 1.5975 2.2407 2.2424
3.90 1.6803 2.3130 2.3321
3.92 1.7798 2.3879 2.4207
3.94 1.8974 2.4649 2.5081
3.96 2.0329 2.5431 2.5942
3.98 2.1837 2.6216 2.6790
4.00 2.3446 2.6995 2.7624
4.02 2.5087 2.7758 2.8442
4.04 2.6681 2.8501 2.9236
4.06 2.8160 2.9229 2.9997
4.08 2.9479 2.9955 3.0721
4.10 3.0621 3.0699 3.1410
4.12 3.1596 3.1482 3.2078
4.14 3.2433 3.2323 3.2750
4.16 3.3164 3.3226 3.3453
4.18 3.3816 3.4184 3.4213
4.20 3.4406 3.5179 3.5044
4.22 3.4942 3.6187 3.5952
4.24 3.5425 3.7184 3.6922
4.26 3.5864 3.8158 3.7935
4.28 3.6280 3.9102 3.8961
4.30 3.6714 4.0021 3.9978
4.32 3.7215 4.0924 4.0970
4.34 3.7832 4.1823 4.1934
4.36 3.8590 4.2726 4.2873
4.38 3.9487 4.3635 4.3788
4.40 4.0491 4.4552 4.4680
4.42 4.1557 4.5473 4.5541
4.44 4.2645 4.6392 4.6359
4.46 4.3732 4.7307 4.7122
4.48 4.4816 4.8213 4.7824
4.50 4.5899 4.9107 4.8466
4.52 4.6975 4.9984 4.9059
4.54 4.8015 5.0836 4.9621
4.56 4.8973 5.1656 5.0172
4.58 4.9805 5.2434 5.0733
4.60 5.0493 5.3163 5.1318
4.62 5.1061 5.3840 5.1939
4.64 5.1573 5.4471 5.2600
4.66 5.2119 5.5066 5.3301
4.68 5.2783 5.5641 5.4036
4.70 5.3617 5.6211 5.4800
4.72 5.4624 5.6784 5.5581
4.74 5.5757 5.7365 5.6363
4.76 5.6937 5.7947 5.7129
4.78 5.8071 5.8521 5.7857
4.80 5.9087 5.9076 5.8528
4.82 5.9948 5.9603 5.9125
4.84 6.0662 6.0094 5.9646
4.86 6.1272 6.0549 6.0100
4.88 6.1840 6.0965 6.0508
4.90 6.2418 6.1348 6.0897
4.92 6.3029 6.1703 6.1292
4.94 6.3666 6.2039 6.1708
4.96 6.4305 6.2363 6.2143
4.98 6.4916 6.2683 6.2586
5.00 6.5488 6.3003 6.3017
5.02 6.6025 6.3324 6.3415
5.04 6.6538 6.3641 6.3767
5.06 6.7038 6.3947 6.4067
5.08 6.7529 6.4234 6.4317
5.10 6.8007 6.4493 6.4526
5.12 6.8470 6.4717 6.4706
5.14 6.8917 6.4905 6.4872
5.16 6.9347 6.5052 6.5039
5.18 6.9753 6.5153 6.5213
5.20 7.0120 6.5199 6.5392
5.22 7.0427 6.5181 6.5564
5.24 7.0660 6.5091 6.5705
5.26 7.0815 6.4925 6.5788
5.28 7.0904 6.4692 6.5789
5.30 7.0940 6.4405 6.5693
5.32 7.0932 6.4081 6.5497
5.34 7.0866 6.3737 6.5205
5.36 7.0716 6.3385 6.4826
5.38 7.0452 6.3035 6.4374
5.40 7.0056 6.2690 6.3858
5.42 6.9532 6.2350 6.3291
5.44 6.8909 6.2011 6.2682
5.46 6.8228 6.1668 6.2041
5.48 6.7531 6.1314 6.1375
5.50 6.6850 6.0940 6.0688
5.52 6.6202 6.0540 5.9985
5.54 6.5597 6.0107 5.9271
5.56 6.5030 5.9639 5.8555
5.58 6.4490 5.9133 5.7849
5.60 6.3958 5.8593 5.7168
5.62 6.3422 5.8025 5.6522
5.64 6.2871 5.7444 5.5919
5.66 6.2307 5.6868 5.5356
5.68 6.1736 5.6314 5.4828
5.70 6.1164 5.5794 5.4331
5.72 6.0585 5.5309 5.3862
5.74 5.9990 5.4845 5.3418
5.76 5.9365 5.4383 5.2999
5.78 5.8698 5.3897 5.2598
5.80 5.7988 5.3371 5.2204
5.82 5.7238 5.2791 5.1801
5.84 5.6454 5.2159 5.1373
5.86 5.5641 5.1478 5.0908
5.88 5.4796 5.0762 5.0397
5.90 5.3910 5.0024 4.9836
5.92 5.2971 4.9277 4.9228
5.94 5.1972 4.8533 4.8578
5.96 5.0917 4.7800 4.7898
5.98 4.9833 4.7084 4.7200
6.00 4.8765 4.6385 4.6500
6.02 4.7766 4.5706 4.5813
6.04 4.6884 4.5048 4.5147
6.06 4.6143 4.4416 4.4508
6.08 4.5540 4.3814 4.3894
6.10 4.5046 4.3244 4.3303
6.12 4.4617 4.2706 4.2733
6.14 4.4210 4.2198 4.2183
6.16 4.3789 4.1716 4.1659
6.18 4.3333 4.1254 4.1165
6.20 4.2828 4.0808 4.0705
6.22 4.2273 4.0372 4.0279
6.24 4.1676 3.9941 3.9884
6.26 4.1046 3.9509 3.9513
6.28 4.0396 3.9073 3.9160
6.30 3.9734 3.8629 3.8817
6.32 3.9060 3.8176 3.8478
6.34 3.8372 3.7717 3.8136
6.36 3.7670 3.7257 3.7785
6.38 3.6964 3.6804 3.7419
6.40 3.6275 3.6368 3.7035
6.42 3.5636 3.5955 3.6635
6.44 3.5074 3.5567 3.6225
6.46 3.4610 3.5199 3.5812
6.48 3.4239 3.4844 3.5407
6.50 3.3939 3.4491 3.5020
6.52 3.3675 3.4135 3.4655
6.54 3.3412 3.3775 3.4317
6.56 3.3123 3.3415 3.4003
6.58 3.2800 3.3060 3.3706
6.60 3.2450 3.2717 3.3416
6.62 3.2091 3.2388 3.3125
6.64 3.1746 3.2072 3.2827
6.66 3.1432 3.1767 3.2522
6.68 3.1155 3.1466 3.2215
6.70 3.0906 3.1165 3.1914
6.72 3.0668 3.0861 3.1630
6.74 3.0422 3.0556 3.1369
6.76 3.0155 3.0257 3.1135
6.78 2.9868 2.9973 3.0929
6.80 2.9572 2.9713 3.0745
6.82 2.9280 2.9486 3.0577
6.84 2.9003 2.9293 3.0417
6.86 2.8743 2.9132 3.0259
6.88 2.8488 2.8995 3.0098
6.90 2.8222 2.8876 2.9932
6.92 2.7929 2.8769 2.9760
6.94 2.7603 2.8670 2.9584
6.96 2.7255 2.8573 2.9405
6.98 2.6910 2.8476 2.9222
7.00 2.6599 2.8373 2.9034
7.02 2.6352 2.8259 2.8839
7.04 2.6182 2.8129 2.8632
7.06 2.6087 2.7979 2.8414
7.08 2.6056 2.7811 2.8187
7.10 2.6069 2.7631 2.7956
7.12 2.6106 2.7448 2.7727
7.14 2.6147 2.7274 2.7508
7.16 2.6170 2.7115 2.7300
7.18 2.6154 2.6979 2.7104
7.20 2.6080 2.6865 2.6921
7.22 2.5938 2.6771 2.6749
7.24 2.5731 2.6691 2.6590
7.26 2.5474 2.6619 2.6448
7.28 2.5193 2.6549 2.6329
7.30 2.4917 2.6482 2.6237
7.32 2.4669 2.6416 2.6174
7.34 2.4462 2.6353 2.6142
7.36 2.4297 2.6294 2.6137
7.38 2.4169 2.6238 2.6153
7.40 2.4070 2.6182 2.6184
7.42 2.3991 2.6124 2.6223
```

Each is summed from zero, a row standing for 0.01 eV on either side, and the table gives the photon energy by which the area reaches each value. Areas are used since the mesh leaves spikes in the curve itself.

| Area under ε₂ from zero (eV) | Reached at rest by (eV) | At 300 K, pattern 1 (eV) | At 300 K, pattern 2 (eV) | Shift (meV) |
| --- | --- | --- | --- | --- |
| 0.01 | 3.488 | 3.059 | 2.947 | −485 ± 56 |
| 0.03 | 3.555 | 3.225 | 3.145 | −370 ± 40 |
| 0.1 | 3.652 | 3.410 | 3.364 | −265 ± 23 |
| 0.3 | 3.817 | 3.607 | 3.596 | −216 ± 6 |
| 1 | 4.132 | 3.964 | 3.973 | −163 ± 4 |
| 3 | 4.623 | 4.504 | 4.507 | −118 ± 2 |

The area in each window, in eV, shows how the motion changes the absorption there.

| Window (eV) | At rest | At 300 K |
| --- | --- | --- |
| 2.5 to 3.0 | 0.0000 | 0.0101 ± 0.0043 |
| 3.0 to 3.5 | 0.0125 | 0.1761 ± 0.0079 |
| 3.5 to 4.0 | 0.6129 | 0.8980 ± 0.0227 |
| 4.0 to 4.5 | 1.7714 | 1.8885 ± 0.0039 |
| 4.5 to 5.0 | 2.8153 | 2.8372 ± 0.0236 |
| 5.0 to 5.5 | 3.4578 | 3.2041 ± 0.0137 |
| 5.5 to 6.0 | 2.9499 | 2.6935 ± 0.0222 |
| 6.0 to 6.5 | 2.0491 | 1.9992 ± 0.0057 |
| 6.5 to 7.0 | 1.5144 | 1.5588 ± 0.0208 |

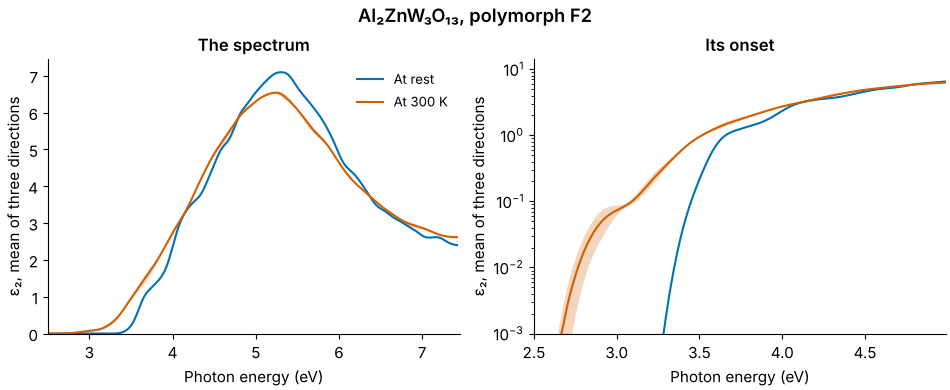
The imaginary part of the permittivity in a supercell of 114 atoms, at rest and displaced as at 300 K, on a linear and a logarithmic scale. The shading spans the two pairs of arrangements. Both curves have the same Gaussian smearing of 0.1 eV.

### Limits

The mesh's least gap at rest is 3.45 eV, against 3.45 eV at the wave vectors where the gap's shift is followed. A mesh this coarse can leave false peaks in either curve, and no finer one was tried.

The smallest areas can follow the smearing's tail and each arrangement's outermost levels, whose least gaps on the mesh are 3.00, 2.88, 2.79 and 2.97 eV. Those depend on the supercell's size, so these shifts aren't the gap's.

Electrons and holes don't interact, the gap is that of r²SCAN+rVV10, and spin–orbit coupling, thermal expansion and polar waves longer than the supercell are left out.

The bars are half the difference between two pairs of arrangements, and at least one in the last digit. They cover sampling alone, and two pairs can agree by chance.

The displacements are those of PET-MAD's harmonic phonons, and DFT's restoring work on them is 1.06 times the harmonic one.

### Wall time and hardware

VASP, r²SCAN+rVV10, self-consistent density and optical spectrum of a supercell of 114 atoms: 52 min of wall time in one run, on 60 virtual x86-64 CPUs of shared hosts, with one rank on each or on every other one
VASP, r²SCAN+rVV10, self-consistent density and optical spectrum of a supercell of 114 atoms: a median of 54.5 min of wall time each (43 to 72 over 4 runs, to the nearest minute), on 16 virtual x86-64 CPUs of shared hosts
